# The vibrations of Y2Ta2Po

Y2Ta2Po is treated as an alloy, with no charges. These are the harmonic vibrations of its low states, in the open learned potential PET-MAD (pet-mad-s v1.6.0), an open potential that learned r²SCAN.

## S1, at 0.0 meV/atom

Harmonic phonons, in a supercell of 40 atoms: the mean frequency is 3.31 THz and the highest 5.44 THz.
At Γ, in THz: 0.00 0.00 0.00 1.44 1.89 1.90 2.02 2.45 2.59 2.60 2.60 2.62 2.86 3.02 3.56 3.62 3.86 3.88 3.92 3.94 4.01 4.03 4.31 4.53 4.60 4.86 5.00 5.03 5.14 5.40
At the few wave vectors tested for instability, no mode lies below 0.3i THz.
The zero-point energy is 20.5 meV/atom. The vibrational free energy is -54.8 meV/atom at 300 K and -422.6 at 900 K, with entropies of 5.20 and 8.46 k per atom.

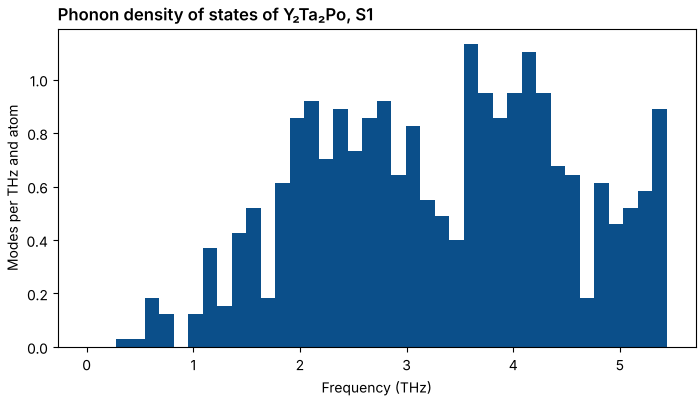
The harmonic phonon density of states of S1, from a supercell of 40 atoms in the learned potential. The mean frequency is 3.31 THz and the highest 5.44 THz.
